# Thermal expansion and heat capacity: Eu3Nb4CrO16, polymorph S1

The nominal charges in Eu3Nb4CrO16 are Eu +3, Nb +5, Cr +3 and O -2.

The phonons here are calculated in the learned interatomic potential that was used for the structure search.

A harmonic crystal doesn't expand. A real one does because its frequencies change with strain, so that straining it can lower the phonons' free energy at the cost of some elastic energy. Two routes are taken. The first expands to first order about the static structure, which gives every direction. The second finds the least of the free energy over several volumes, which also gives the bulk modulus against temperature, but it keeps the static shape of the cell at each volume. Neither includes the change of frequency that the phonons' own amplitudes bring.

## Polymorph S1

The structure (P2/c, 48 atoms) was taken from the DFT run, which took no relaxation step, and relaxed again in the learned potential, since phonons need a structure at rest in the forces that are used. Its volume went from 12.025 to 12.026 Å³ per atom, a change of 0.0%, and the furthest that an atom moved within the cell was 0.001 Å. The conventional cell is then a = 19.932, b = 5.539 and c = 5.246 Å, with α = 90.0°, β = 94.7° and γ = 90.0°.

The force constants come from moving each of the 48 atoms of the primitive cell by ±0.02 Å along three axes, in a supercell of 3408 atoms whose shortest repeat is 35.7 Å. On a mesh of 12×10×2 wave vectors, which avoids Γ, the frequencies reach 25.25 THz and average 11.21 THz. The lowest is 0.53 THz, so none is imaginary.

The mesh's modes are spread as follows, per atom of the crystal. Each mode is divided among the elements by their shares of its kinetic energy.

| Frequency (THz) | All | O | Cr | Nb | Eu |
| --- | --- | --- | --- | --- | --- |
| 0.00 to 0.84 | 0.0016 | 0.0003 | 0.0001 | 0.0005 | 0.0006 |
| 0.84 to 1.68 | 0.0128 | 0.0026 | 0.0004 | 0.0040 | 0.0058 |
| 1.68 to 2.53 | 0.0450 | 0.0073 | 0.0010 | 0.0131 | 0.0235 |
| 2.53 to 3.37 | 0.1399 | 0.0151 | 0.0026 | 0.0344 | 0.0879 |
| 3.37 to 4.21 | 0.1957 | 0.0196 | 0.0039 | 0.0510 | 0.1212 |
| 4.21 to 5.05 | 0.1476 | 0.0291 | 0.0047 | 0.0610 | 0.0528 |
| 5.05 to 5.89 | 0.1352 | 0.0469 | 0.0097 | 0.0495 | 0.0291 |
| 5.89 to 6.73 | 0.1905 | 0.0893 | 0.0102 | 0.0631 | 0.0279 |
| 6.73 to 7.58 | 0.1174 | 0.0742 | 0.0088 | 0.0300 | 0.0044 |
| 7.58 to 8.42 | 0.1925 | 0.1329 | 0.0117 | 0.0424 | 0.0055 |
| 8.42 to 9.26 | 0.1851 | 0.1318 | 0.0110 | 0.0363 | 0.0059 |
| 9.26 to 10.10 | 0.1455 | 0.1146 | 0.0099 | 0.0185 | 0.0025 |
| 10.10 to 10.94 | 0.1314 | 0.1051 | 0.0138 | 0.0107 | 0.0018 |
| 10.94 to 11.78 | 0.1198 | 0.1007 | 0.0093 | 0.0082 | 0.0015 |
| 11.78 to 12.63 | 0.1194 | 0.1004 | 0.0114 | 0.0066 | 0.0011 |
| 12.63 to 13.47 | 0.1328 | 0.1187 | 0.0076 | 0.0056 | 0.0009 |
| 13.47 to 14.31 | 0.1214 | 0.1142 | 0.0025 | 0.0041 | 0.0006 |
| 14.31 to 15.15 | 0.1238 | 0.1176 | 0.0011 | 0.0047 | 0.0003 |
| 15.15 to 15.99 | 0.0837 | 0.0776 | 0.0022 | 0.0037 | 0.0002 |
| 15.99 to 16.84 | 0.0370 | 0.0336 | 0.0006 | 0.0028 | 0.0001 |
| 16.84 to 17.68 | 0.0540 | 0.0490 | 0.0002 | 0.0046 | 0.0001 |
| 17.68 to 18.52 | 0.0651 | 0.0593 | 0.0002 | 0.0055 | 0.0002 |
| 18.52 to 19.36 | 0.1405 | 0.1279 | 0.0004 | 0.0119 | 0.0002 |
| 19.36 to 20.20 | 0.0642 | 0.0574 | 0.0001 | 0.0065 | 0.0002 |
| 20.20 to 21.04 | 0.0370 | 0.0336 | 0.0001 | 0.0032 | 0.0001 |
| 21.04 to 21.89 | 0.0417 | 0.0373 | 0.0003 | 0.0038 | 0.0002 |
| 21.89 to 22.73 | 0.0248 | 0.0222 | 0.0002 | 0.0024 | 0.0001 |
| 22.73 to 23.57 | 0.0243 | 0.0226 | 0.0001 | 0.0015 | 0.0000 |
| 23.57 to 24.41 | 0.1210 | 0.1142 | 0.0004 | 0.0062 | 0.0002 |
| 24.41 to 25.25 | 0.0495 | 0.0450 | 0.0004 | 0.0041 | 0.0001 |

### Heat capacity and entropy

With x = hν/kT, a mode adds k·x²eˣ/(eˣ − 1)² to the heat capacity, k[x/(eˣ − 1) − ln(1 − e⁻ˣ)] to the entropy, and hν/2 + kT ln(1 − e⁻ˣ) to the free energy. These are averaged over the mesh, and given per atom. The mean square frequency is 163.33 THz², which corresponds to a Debye temperature of (h/k)·√(5⟨ν²⟩/3) = 792 K.

| T (K) | Free energy (meV) | Energy (meV) | Entropy (k) | Cv (k) | Cv (J/(g K)) |
| --- | --- | --- | --- | --- | --- |
| 0 | 69.53 | 69.53 | 0.0000 | 0.0000 | 0.0000 |
| 30 | 69.52 | 69.58 | 0.0248 | 0.0804 | 0.0141 |
| 40 | 69.48 | 69.69 | 0.0597 | 0.1704 | 0.0300 |
| 50 | 69.41 | 69.88 | 0.1090 | 0.2776 | 0.0488 |
| 75 | 69.01 | 70.79 | 0.2766 | 0.5720 | 0.1005 |
| 100 | 68.19 | 72.34 | 0.4817 | 0.8647 | 0.1520 |
| 125 | 66.92 | 74.50 | 0.7041 | 1.1346 | 0.1994 |
| 150 | 65.16 | 77.21 | 0.9327 | 1.3746 | 0.2416 |
| 200 | 60.16 | 84.02 | 1.3843 | 1.7644 | 0.3101 |
| 250 | 53.26 | 92.27 | 1.8104 | 2.0504 | 0.3603 |
| 300 | 44.60 | 101.57 | 2.2036 | 2.2583 | 0.3969 |
| 350 | 34.32 | 111.65 | 2.5637 | 2.4102 | 0.4236 |
| 400 | 22.56 | 122.29 | 2.8933 | 2.5228 | 0.4433 |
| 450 | 9.43 | 133.35 | 3.1956 | 2.6076 | 0.4582 |
| 500 | −4.95 | 144.73 | 3.4738 | 2.6725 | 0.4697 |
| 600 | −37.07 | 168.18 | 3.9697 | 2.7633 | 0.4856 |
| 700 | −73.18 | 192.26 | 4.4004 | 2.8217 | 0.4959 |
| 800 | −112.76 | 216.76 | 4.7799 | 2.8612 | 0.5028 |
| 900 | −155.44 | 241.54 | 5.1186 | 2.8890 | 0.5077 |
| 1000 | −200.89 | 266.53 | 5.4241 | 2.9093 | 0.5113 |

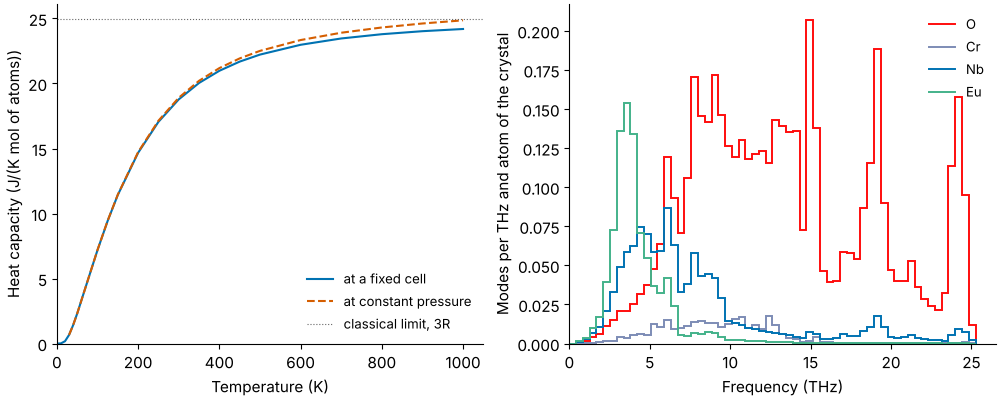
The lattice's heat capacity in S1 (left), and the density of the phonons from which it comes, divided among the elements by their shares of each mode's kinetic energy (right).

### Stiffness

The cell was strained by ±0.6% in each of the six Voigt directions, with shears as engineering strains, and its atoms were relaxed each time. x, y and z are the Cartesian axes in which the conventional cell's unit vectors are a = (1.000, 0.000, 0.000), b = (0.000, 1.000, 0.000), c = (−0.082, 0.000, 0.997). Stresses are in GPa, and positive in tension.

| Strain | xx | yy | zz | yz | xz | xy | Energy (meV/atom) | Largest shift (Å) |
| --- | --- | --- | --- | --- | --- | --- | --- | --- |
| +xx | 1.785 | 0.696 | 0.841 | 0.000 | 0.071 | 0.000 | 0.407 | 0.007 |
| −xx | −1.814 | −0.731 | −0.874 | 0.000 | −0.070 | 0.000 | 0.411 | 0.007 |
| +yy | 0.696 | 1.353 | 0.624 | 0.000 | −0.039 | 0.000 | 0.311 | 0.012 |
| −yy | −0.730 | −1.413 | −0.644 | 0.000 | 0.032 | 0.000 | 0.320 | 0.012 |
| +zz | 0.840 | 0.623 | 1.938 | 0.000 | 0.104 | 0.000 | 0.442 | 0.007 |
| −zz | −0.874 | −0.646 | −1.989 | 0.000 | −0.115 | 0.000 | 0.450 | 0.006 |
| +yz | −0.002 | −0.002 | −0.004 | 0.482 | −0.002 | −0.043 | 0.112 | 0.004 |
| −yz | −0.002 | −0.002 | −0.004 | −0.482 | −0.002 | 0.043 | 0.112 | 0.004 |
| +xz | 0.066 | −0.034 | 0.103 | 0.000 | 0.513 | 0.000 | 0.120 | 0.009 |
| −xz | −0.075 | 0.036 | −0.116 | 0.000 | −0.519 | 0.000 | 0.120 | 0.009 |
| +xy | −0.008 | −0.008 | −0.002 | −0.043 | −0.001 | 0.466 | 0.109 | 0.006 |
| −xy | −0.008 | −0.008 | −0.002 | 0.043 | −0.001 | −0.466 | 0.109 | 0.006 |

Each column of the stiffness is the difference between two such stresses over 0.012. So C₁₁ = (1.785 − (−1.814))/0.012 = 299.9 GPa. Making the matrix symmetric and giving it the relaxed structure's symmetry changes no entry by more than 0.1 GPa.

| C (GPa) | xx | yy | zz | yz | xz | xy |
| --- | --- | --- | --- | --- | --- | --- |
| xx | 299.9 | 118.9 | 142.9 | 0.0 | 11.8 | 0.0 |
| yy | 118.9 | 230.5 | 105.7 | 0.0 | −5.9 | 0.0 |
| zz | 142.9 | 105.7 | 327.3 | 0.0 | 18.2 | 0.0 |
| yz | 0.0 | 0.0 | 0.0 | 80.3 | 0.0 | −7.2 |
| xz | 11.8 | −5.9 | 18.2 | 0.0 | 86.0 | 0.0 |
| xy | 0.0 | 0.0 | 0.0 | −7.2 | 0.0 | 77.7 |

Its least eigenvalue is 71.7 GPa, so it resists every strain. Its inverse is the compliance S, and one over the sum of S's upper left nine entries is the static bulk modulus under even pressure, 170.6 GPa.

### Grüneisen parameters

The force constants were calculated again in each of the twelve strained cells. A mode with eigenvector e and angular frequency ω then has γᵢ = −⟨e|∂D/∂εᵢ|e⟩/(2ω²) = −∂ln ω/∂εᵢ, where D is the dynamical matrix, and its volume parameter is the mean of γ along x, y and z. The optical modes at Γ are these. Each tensor is given the relaxed structure's symmetry, since a supercell can have less. Modes within 0.005 THz share their mean. No separate long-range electric term is added to the phonons, so the splitting of longitudinal from transverse optical modes is missing at Γ and rough near it.

| Mode | THz | Mostly | γ xx | γ yy | γ zz | γ volume |
| --- | --- | --- | --- | --- | --- | --- |
| 4 | 1.66 | Eu 56% | 2.49 | 1.86 | 0.44 | 1.60 |
| 5 | 1.68 | Eu 40% | 2.58 | 2.46 | 0.51 | 1.85 |
| 6 | 1.72 | Eu 39% | 1.02 | −1.29 | 2.46 | 0.73 |
| 7 | 1.75 | Eu 55% | 1.28 | −0.51 | 1.67 | 0.82 |
| 8 | 2.94 | Eu 51% | 2.72 | 2.12 | 0.72 | 1.85 |
| 9 | 2.98 | Eu 42% | 1.21 | −0.54 | 1.95 | 0.88 |
| 10 | 3.18 | Eu 52% | 1.18 | 1.31 | 1.16 | 1.22 |
| 11 | 3.45 | Nb 34% | 1.32 | 1.59 | 1.24 | 1.38 |
| 12 | 3.48 | Nb 41% | 2.29 | 3.36 | 0.70 | 2.12 |
| 13 | 3.62 | Eu 80% | 2.13 | 2.61 | 1.40 | 2.05 |
| 14 | 3.67 | Eu 89% | 2.06 | 2.32 | 1.57 | 1.98 |
| 15 | 3.70 | Nb 55% | 2.49 | 3.23 | 1.74 | 2.49 |
| 16 | 3.93 | Eu 62% | 1.36 | 3.36 | 2.55 | 2.42 |
| 17 | 3.94 | Eu 76% | 2.81 | 2.44 | 1.82 | 2.36 |
| 18 | 4.09 | Eu 63% | 1.65 | 3.14 | 2.17 | 2.32 |
| 19 | 4.13 | Eu 82% | 1.20 | 2.43 | 1.32 | 1.65 |
| 20 | 4.37 | Eu 58% | 2.52 | 3.63 | 0.95 | 2.37 |
| 21 | 4.44 | Nb 47% | 2.15 | 1.85 | 1.44 | 1.81 |
| 22 | 4.48 | Eu 48% | 1.81 | 1.14 | 1.89 | 1.61 |
| 23 | 4.65 | Nb 43% | 1.31 | 0.82 | 1.43 | 1.18 |
| 24 | 4.74 | Eu 57% | 1.22 | 0.91 | 1.42 | 1.18 |
| 25 | 4.91 | Nb 59% | 2.56 | 2.17 | 1.87 | 2.20 |
| 26 | 4.95 | Eu 63% | 1.08 | 0.53 | 1.37 | 0.99 |
| 27 | 4.97 | Eu 45% | 1.61 | 1.08 | 0.73 | 1.14 |
| 28 | 5.14 | Nb 56% | 1.09 | 0.68 | 1.62 | 1.13 |
| 29 | 5.35 | Nb 74% | 2.49 | 1.81 | 2.56 | 2.29 |
| 30 | 5.36 | Eu 55% | 1.76 | 2.96 | 1.69 | 2.13 |
| 31 | 5.40 | Nb 62% | 2.28 | 1.77 | 2.79 | 2.28 |
| 32 | 5.73 | O 52% | 1.99 | 2.41 | 1.63 | 2.01 |
| 33 | 5.77 | O 59% | 1.32 | 0.66 | 1.85 | 1.28 |
| 34 | 5.80 | O 41% | 1.03 | 0.05 | 0.45 | 0.51 |
| 35 | 5.95 | Nb 60% | 1.70 | 1.95 | 0.74 | 1.46 |
| 36 | 5.98 | O 68% | 0.97 | 0.38 | 0.52 | 0.62 |
| 37 | 6.09 | O 64% | 1.32 | 0.96 | 1.07 | 1.12 |
| 38 | 6.13 | O 40% | 0.76 | 0.15 | 1.15 | 0.68 |
| 39 | 6.19 | O 58% | 0.39 | −0.52 | 0.41 | 0.10 |
| 40 | 6.19 | O 62% | 0.39 | −0.52 | 0.41 | 0.10 |
| 41 | 6.28 | O 44% | 0.95 | 2.18 | 0.43 | 1.19 |
| 42 | 6.30 | O 65% | 1.43 | 0.93 | 1.38 | 1.25 |
| 43 | 6.45 | O 56% | 0.08 | −0.66 | −0.03 | −0.20 |
| 44 | 6.57 | O 65% | −0.24 | −0.58 | 0.11 | −0.24 |
| 45 | 6.95 | O 74% | 0.95 | 1.53 | 0.20 | 0.89 |
| 46 | 7.25 | O 47% | 0.11 | 0.09 | 1.25 | 0.48 |
| 47 | 7.44 | O 76% | 1.56 | 2.86 | 1.76 | 2.06 |
| 48 | 7.53 | O 87% | 2.21 | 2.86 | 1.96 | 2.34 |
| 49 | 7.64 | O 66% | 0.66 | 1.57 | 0.54 | 0.92 |
| 50 | 7.69 | O 72% | 0.72 | 0.69 | 0.39 | 0.60 |
| 51 | 7.96 | O 71% | 0.20 | 0.27 | 1.16 | 0.54 |
| 52 | 7.99 | O 93% | −0.04 | −0.67 | 1.67 | 0.32 |
| 53 | 8.04 | O 50% | 1.22 | 0.73 | 0.99 | 0.98 |
| 54 | 8.14 | Cr 48% | 0.63 | 0.51 | 0.62 | 0.59 |
| 55 | 8.29 | O 75% | −0.10 | −0.03 | 1.10 | 0.33 |
| 56 | 8.31 | O 67% | 1.03 | 0.35 | 1.56 | 0.98 |
| 57 | 8.32 | O 67% | 1.03 | 0.35 | 1.56 | 0.98 |
| 58 | 8.35 | O 73% | 1.95 | 1.05 | 2.05 | 1.68 |
| 59 | 8.40 | O 95% | 1.45 | 0.80 | 1.05 | 1.10 |
| 60 | 8.47 | O 63% | 1.74 | 2.53 | 0.76 | 1.68 |
| 61 | 8.50 | O 72% | 0.22 | 0.40 | 0.45 | 0.36 |
| 62 | 8.60 | Cr 49% | 1.50 | 1.15 | 1.29 | 1.32 |
| 63 | 8.62 | O 70% | 1.84 | 0.65 | 2.43 | 1.64 |
| 64 | 8.63 | O 60% | 1.69 | 2.07 | 1.00 | 1.59 |
| 65 | 8.79 | O 53% | 1.00 | 0.48 | 1.42 | 0.96 |
| 66 | 8.89 | Nb 58% | 0.79 | 0.48 | 1.10 | 0.79 |
| 67 | 8.99 | O 70% | 0.28 | 0.66 | 0.89 | 0.61 |
| 68 | 9.28 | Nb 62% | 1.27 | 0.60 | 1.64 | 1.17 |
| 69 | 9.47 | Nb 56% | 1.34 | 0.61 | 1.32 | 1.09 |
| 70 | 9.61 | O 95% | 0.99 | 0.44 | 1.14 | 0.86 |
| 71 | 9.69 | O 75% | 0.86 | 0.52 | 2.83 | 1.41 |
| 72 | 9.73 | O 97% | 1.25 | 1.15 | 1.55 | 1.32 |
| 73 | 9.92 | O 83% | 0.58 | 0.80 | 0.72 | 0.70 |
| 74 | 10.21 | O 88% | 0.87 | 0.51 | 1.54 | 0.97 |
| 75 | 10.30 | O 94% | 1.49 | 2.34 | 1.04 | 1.62 |
| 76 | 10.54 | O 96% | 1.57 | 1.85 | 1.60 | 1.67 |
| 77 | 10.57 | O 82% | 0.97 | 0.47 | 2.87 | 1.44 |
| 78 | 10.85 | O 91% | 0.15 | 0.06 | 2.52 | 0.91 |
| 79 | 10.87 | O 71% | 0.72 | 0.00 | 0.98 | 0.57 |
| 80 | 11.07 | O 85% | 1.51 | 1.17 | 2.06 | 1.58 |
| 81 | 11.23 | O 64% | 1.44 | 0.88 | 2.21 | 1.51 |
| 82 | 11.23 | O 64% | 1.44 | 0.88 | 2.21 | 1.51 |
| 83 | 11.88 | O 96% | 1.07 | 0.22 | 1.10 | 0.80 |
| 84 | 11.92 | O 84% | 1.34 | 1.13 | 1.93 | 1.47 |
| 85 | 11.98 | O 83% | 1.43 | 1.19 | 1.85 | 1.49 |
| 86 | 12.13 | O 94% | 0.92 | 0.22 | 1.73 | 0.96 |
| 87 | 12.17 | O 98% | 0.86 | 0.15 | 1.62 | 0.88 |
| 88 | 12.27 | O 74% | 1.83 | 1.78 | 1.89 | 1.83 |
| 89 | 12.41 | O 86% | 1.99 | 1.37 | 1.86 | 1.74 |
| 90 | 12.45 | O 89% | 1.13 | 1.16 | 1.35 | 1.22 |
| 91 | 12.62 | O 92% | 1.10 | 1.92 | 1.83 | 1.62 |
| 92 | 12.63 | O 94% | 1.02 | 1.13 | 1.33 | 1.16 |
| 93 | 12.69 | O 61% | 0.84 | 0.42 | 1.66 | 0.97 |
| 94 | 12.72 | O 87% | 1.97 | 1.29 | 2.07 | 1.78 |
| 95 | 12.78 | O 80% | 2.25 | 1.89 | 1.90 | 2.01 |
| 96 | 12.93 | O 92% | 1.20 | 1.72 | 1.84 | 1.59 |
| 97 | 13.12 | O 80% | 1.26 | 1.66 | 1.43 | 1.45 |
| 98 | 13.87 | O 93% | 1.44 | 1.42 | 1.34 | 1.40 |
| 99 | 13.88 | O 95% | 1.15 | 1.64 | 1.80 | 1.53 |
| 100 | 14.03 | O 95% | 1.19 | 1.76 | 1.52 | 1.49 |
| 101 | 14.06 | O 98% | 1.12 | 1.18 | 1.21 | 1.17 |
| 102 | 14.32 | O 94% | 0.68 | 1.47 | 2.08 | 1.41 |
| 103 | 14.65 | O 99% | 0.82 | 0.25 | 1.00 | 0.69 |
| 104 | 14.74 | O 99% | 0.83 | 0.29 | 1.05 | 0.72 |
| 105 | 14.84 | O 98% | 0.73 | 1.12 | 1.50 | 1.12 |
| 106 | 14.84 | O 97% | 0.73 | 1.12 | 1.50 | 1.12 |
| 107 | 15.05 | O 91% | 0.97 | 1.24 | 1.86 | 1.36 |
| 108 | 15.11 | O 97% | 0.78 | 0.98 | 1.27 | 1.01 |
| 109 | 15.35 | O 92% | 1.04 | 1.01 | 1.60 | 1.22 |
| 110 | 15.42 | O 97% | 0.82 | 1.01 | 1.39 | 1.08 |
| 111 | 15.61 | O 95% | 1.07 | 0.98 | 1.40 | 1.15 |
| 112 | 15.62 | O 92% | 1.07 | 0.98 | 1.40 | 1.15 |
| 113 | 15.96 | O 93% | 1.17 | 0.91 | 1.33 | 1.14 |
| 114 | 16.21 | O 92% | 1.57 | 0.87 | 1.85 | 1.43 |
| 115 | 16.81 | O 90% | 1.66 | 1.19 | 1.42 | 1.42 |
| 116 | 17.39 | O 96% | 1.46 | 0.98 | 1.83 | 1.42 |
| 117 | 17.41 | O 90% | 1.62 | 1.11 | 1.11 | 1.28 |
| 118 | 17.76 | O 96% | 1.41 | 0.84 | 2.07 | 1.44 |
| 119 | 17.97 | O 93% | 1.29 | 0.92 | 1.41 | 1.21 |
| 120 | 18.13 | O 93% | 1.40 | 0.93 | 1.28 | 1.20 |
| 121 | 18.36 | O 89% | 1.63 | 0.96 | 1.40 | 1.33 |
| 122 | 18.64 | O 93% | 1.22 | 0.58 | 1.29 | 1.03 |
| 123 | 18.78 | O 93% | 1.71 | 0.82 | 1.28 | 1.27 |
| 124 | 19.03 | O 90% | 1.37 | 0.75 | 1.21 | 1.11 |
| 125 | 19.03 | O 95% | 1.37 | 0.75 | 1.21 | 1.11 |
| 126 | 19.29 | O 97% | 1.59 | 0.95 | 1.37 | 1.30 |
| 127 | 19.29 | O 90% | 1.59 | 0.95 | 1.37 | 1.30 |
| 128 | 19.43 | O 92% | 1.48 | 0.69 | 0.93 | 1.04 |
| 129 | 19.55 | O 88% | 1.27 | 0.97 | 0.95 | 1.07 |
| 130 | 19.58 | O 86% | 1.21 | 0.99 | 0.95 | 1.05 |
| 131 | 19.65 | O 88% | 1.37 | 1.03 | 1.00 | 1.13 |
| 132 | 19.95 | O 87% | 1.39 | 1.09 | 0.74 | 1.07 |
| 133 | 20.05 | O 97% | 1.72 | 1.05 | 1.15 | 1.31 |
| 134 | 23.32 | O 99% | 0.95 | 0.70 | 0.89 | 0.85 |
| 135 | 23.54 | O 99% | 1.03 | 0.73 | 0.92 | 0.89 |
| 136 | 23.70 | O 99% | 0.90 | 0.70 | 0.69 | 0.76 |
| 137 | 23.90 | O 99% | 0.94 | 0.73 | 0.68 | 0.78 |
| 138 | 23.95 | O 94% | 0.77 | 0.54 | 0.62 | 0.64 |
| 139 | 24.07 | O 93% | 0.83 | 0.53 | 0.58 | 0.65 |
| 140 | 24.18 | O 90% | 1.05 | 0.72 | 0.98 | 0.92 |
| 141 | 24.32 | O 94% | 1.22 | 0.71 | 1.15 | 1.03 |
| 142 | 24.86 | O 84% | 0.72 | 0.74 | 0.64 | 0.70 |
| 143 | 25.26 | O 81% | 0.69 | 0.71 | 0.66 | 0.69 |
| 144 | 25.31 | O 82% | 0.71 | 0.64 | 0.62 | 0.66 |

Over the whole mesh, with the branches numbered by frequency at each wave vector:

| Branch | Range (THz) | Mean γ | Its standard deviation | Heat capacity at 300 K (k) | Mostly |
| --- | --- | --- | --- | --- | --- |
| 1 | 0.53 to 2.87 | 1.38 | 0.44 | 0.990 | Eu 57% |
| 2 | 0.60 to 2.98 | 1.26 | 0.35 | 0.989 | Eu 57% |
| 3 | 1.11 to 2.99 | 1.06 | 0.39 | 0.987 | Eu 56% |
| 4 | 1.30 to 3.06 | 1.14 | 0.30 | 0.986 | Eu 57% |
| 5 | 1.41 to 3.10 | 1.13 | 0.32 | 0.985 | Eu 59% |
| 6 | 2.02 to 3.15 | 1.12 | 0.35 | 0.983 | Eu 61% |
| 7 | 2.14 to 3.22 | 1.23 | 0.38 | 0.981 | Eu 61% |
| 8 | 2.50 to 3.37 | 1.37 | 0.26 | 0.979 | Eu 62% |
| 9 | 2.84 to 3.46 | 1.46 | 0.24 | 0.978 | Eu 61% |
| 10 | 2.93 to 3.52 | 1.45 | 0.25 | 0.977 | Eu 62% |
| 11 | 3.32 to 3.61 | 1.53 | 0.28 | 0.975 | Eu 69% |
| 12 | 3.37 to 3.71 | 1.57 | 0.20 | 0.973 | Eu 66% |
| 13 | 3.45 to 3.76 | 1.50 | 0.29 | 0.972 | Eu 67% |
| 14 | 3.57 to 3.82 | 1.61 | 0.33 | 0.971 | Eu 60% |
| 15 | 3.70 to 3.97 | 1.53 | 0.39 | 0.970 | Eu 61% |
| 16 | 3.77 to 3.99 | 1.55 | 0.35 | 0.968 | Eu 57% |
| 17 | 3.83 to 4.09 | 1.50 | 0.32 | 0.967 | Eu 57% |
| 18 | 3.95 to 4.23 | 1.49 | 0.30 | 0.966 | Eu 60% |
| 19 | 4.03 to 4.33 | 1.44 | 0.31 | 0.964 | Eu 55% |
| 20 | 4.11 to 4.45 | 1.44 | 0.28 | 0.962 | Eu 45% |
| 21 | 4.20 to 4.56 | 1.46 | 0.23 | 0.960 | Eu 40% |
| 22 | 4.23 to 4.63 | 1.40 | 0.31 | 0.958 | Nb 43% |
| 23 | 4.39 to 4.73 | 1.34 | 0.23 | 0.956 | Nb 45% |
| 24 | 4.53 to 4.88 | 1.48 | 0.30 | 0.954 | Nb 40% |
| 25 | 4.75 to 5.01 | 1.26 | 0.29 | 0.951 | Nb 44% |
| 26 | 4.88 to 5.14 | 1.20 | 0.33 | 0.948 | Nb 42% |
| 27 | 4.99 to 5.45 | 1.10 | 0.27 | 0.945 | Nb 37% |
| 28 | 5.07 to 5.61 | 1.15 | 0.29 | 0.943 | Nb 39% |
| 29 | 5.18 to 5.80 | 1.19 | 0.31 | 0.939 | Nb 39% |
| 30 | 5.27 to 5.90 | 1.08 | 0.41 | 0.937 | O 38% |
| 31 | 5.36 to 5.96 | 1.10 | 0.44 | 0.935 | O 36% |
| 32 | 5.42 to 6.09 | 1.01 | 0.49 | 0.932 | O 44% |
| 33 | 5.60 to 6.15 | 1.43 | 0.68 | 0.930 | O 42% |
| 34 | 5.74 to 6.22 | 1.56 | 0.64 | 0.927 | O 42% |
| 35 | 5.83 to 6.30 | 1.46 | 0.52 | 0.925 | O 43% |
| 36 | 5.94 to 6.41 | 1.27 | 0.42 | 0.924 | O 42% |
| 37 | 6.01 to 6.46 | 1.29 | 0.40 | 0.922 | O 45% |
| 38 | 6.06 to 6.56 | 1.17 | 0.38 | 0.919 | O 48% |
| 39 | 6.12 to 6.59 | 1.09 | 0.30 | 0.918 | O 49% |
| 40 | 6.19 to 6.67 | 1.16 | 0.28 | 0.916 | O 50% |
| 41 | 6.26 to 6.83 | 1.19 | 0.27 | 0.914 | O 50% |
| 42 | 6.33 to 6.94 | 0.89 | 0.37 | 0.911 | O 52% |
| 43 | 6.47 to 7.27 | 0.53 | 0.31 | 0.904 | O 59% |
| 44 | 6.61 to 7.38 | 0.51 | 0.17 | 0.900 | O 62% |
| 45 | 6.94 to 7.51 | 0.72 | 0.37 | 0.895 | O 68% |
| 46 | 7.12 to 7.57 | 0.55 | 0.32 | 0.892 | O 67% |
| 47 | 7.34 to 7.65 | 0.70 | 0.43 | 0.888 | O 65% |
| 48 | 7.46 to 7.78 | 0.72 | 0.43 | 0.886 | O 66% |
| 49 | 7.58 to 7.83 | 0.88 | 0.44 | 0.883 | O 69% |
| 50 | 7.65 to 7.86 | 0.76 | 0.38 | 0.882 | O 67% |
| 51 | 7.74 to 7.92 | 0.84 | 0.41 | 0.879 | O 69% |
| 52 | 7.81 to 8.05 | 0.76 | 0.46 | 0.877 | O 71% |
| 53 | 7.90 to 8.16 | 0.71 | 0.26 | 0.873 | O 65% |
| 54 | 7.94 to 8.27 | 0.79 | 0.29 | 0.871 | O 71% |
| 55 | 8.07 to 8.41 | 0.97 | 0.28 | 0.867 | O 69% |
| 56 | 8.19 to 8.51 | 1.23 | 0.34 | 0.864 | O 71% |
| 57 | 8.26 to 8.63 | 1.24 | 0.34 | 0.861 | O 68% |
| 58 | 8.36 to 8.69 | 1.30 | 0.47 | 0.859 | O 71% |
| 59 | 8.42 to 8.78 | 1.30 | 0.47 | 0.856 | O 68% |
| 60 | 8.47 to 8.90 | 1.20 | 0.42 | 0.852 | O 70% |
| 61 | 8.52 to 9.01 | 1.18 | 0.38 | 0.849 | O 73% |
| 62 | 8.58 to 9.10 | 1.18 | 0.34 | 0.847 | O 76% |
| 63 | 8.64 to 9.21 | 1.30 | 0.40 | 0.844 | O 76% |
| 64 | 8.65 to 9.28 | 1.26 | 0.43 | 0.842 | O 76% |
| 65 | 8.84 to 9.41 | 1.23 | 0.46 | 0.838 | O 74% |
| 66 | 8.96 to 9.54 | 1.32 | 0.43 | 0.835 | O 74% |
| 67 | 9.06 to 9.65 | 1.34 | 0.34 | 0.832 | O 74% |
| 68 | 9.26 to 9.69 | 1.38 | 0.30 | 0.829 | O 75% |
| 69 | 9.31 to 9.81 | 1.30 | 0.27 | 0.826 | O 74% |
| 70 | 9.52 to 9.85 | 1.32 | 0.22 | 0.822 | O 79% |
| 71 | 9.67 to 10.00 | 1.37 | 0.19 | 0.817 | O 81% |
| 72 | 9.76 to 10.13 | 1.37 | 0.22 | 0.812 | O 81% |
| 73 | 9.90 to 10.28 | 1.30 | 0.27 | 0.808 | O 80% |
| 74 | 10.02 to 10.41 | 1.32 | 0.22 | 0.803 | O 80% |
| 75 | 10.24 to 10.58 | 1.35 | 0.21 | 0.799 | O 80% |
| 76 | 10.35 to 10.72 | 1.41 | 0.20 | 0.794 | O 78% |
| 77 | 10.47 to 10.77 | 1.49 | 0.22 | 0.790 | O 81% |
| 78 | 10.61 to 10.89 | 1.36 | 0.25 | 0.786 | O 80% |
| 79 | 10.74 to 11.13 | 1.36 | 0.17 | 0.781 | O 83% |
| 80 | 10.86 to 11.25 | 1.32 | 0.21 | 0.776 | O 86% |
| 81 | 10.98 to 11.37 | 1.32 | 0.23 | 0.770 | O 83% |
| 82 | 11.06 to 11.61 | 1.21 | 0.19 | 0.764 | O 86% |
| 83 | 11.16 to 11.84 | 1.21 | 0.12 | 0.760 | O 86% |
| 84 | 11.33 to 11.88 | 1.15 | 0.12 | 0.754 | O 84% |
| 85 | 11.38 to 12.03 | 1.15 | 0.17 | 0.749 | O 85% |
| 86 | 11.52 to 12.15 | 1.33 | 0.18 | 0.745 | O 83% |
| 87 | 11.58 to 12.33 | 1.34 | 0.23 | 0.739 | O 84% |
| 88 | 11.80 to 12.45 | 1.52 | 0.17 | 0.734 | O 82% |
| 89 | 11.95 to 12.79 | 1.38 | 0.13 | 0.728 | O 86% |
| 90 | 12.15 to 12.87 | 1.42 | 0.16 | 0.724 | O 84% |
| 91 | 12.23 to 12.97 | 1.50 | 0.18 | 0.718 | O 86% |
| 92 | 12.30 to 13.02 | 1.50 | 0.17 | 0.713 | O 89% |
| 93 | 12.76 to 13.12 | 1.50 | 0.13 | 0.707 | O 88% |
| 94 | 12.78 to 13.21 | 1.45 | 0.14 | 0.704 | O 88% |
| 95 | 12.79 to 13.33 | 1.42 | 0.18 | 0.701 | O 89% |
| 96 | 12.91 to 13.42 | 1.49 | 0.16 | 0.696 | O 90% |
| 97 | 13.19 to 13.84 | 1.33 | 0.14 | 0.688 | O 94% |
| 98 | 13.44 to 13.89 | 1.39 | 0.16 | 0.682 | O 93% |
| 99 | 13.49 to 13.96 | 1.31 | 0.10 | 0.677 | O 94% |
| 100 | 13.53 to 14.13 | 1.30 | 0.10 | 0.673 | O 94% |
| 101 | 13.80 to 14.23 | 1.30 | 0.10 | 0.667 | O 95% |
| 102 | 13.93 to 14.38 | 1.33 | 0.10 | 0.663 | O 94% |
| 103 | 14.08 to 14.66 | 1.21 | 0.14 | 0.656 | O 94% |
| 104 | 14.21 to 14.83 | 1.12 | 0.18 | 0.649 | O 95% |
| 105 | 14.63 to 15.00 | 1.14 | 0.23 | 0.639 | O 93% |
| 106 | 14.81 to 15.13 | 0.92 | 0.21 | 0.636 | O 96% |
| 107 | 14.85 to 15.23 | 0.97 | 0.17 | 0.633 | O 95% |
| 108 | 14.89 to 15.32 | 0.92 | 0.16 | 0.629 | O 96% |
| 109 | 14.95 to 15.40 | 0.93 | 0.15 | 0.625 | O 96% |
| 110 | 14.99 to 15.52 | 1.03 | 0.15 | 0.622 | O 94% |
| 111 | 15.28 to 15.68 | 1.22 | 0.15 | 0.616 | O 91% |
| 112 | 15.29 to 15.91 | 1.20 | 0.10 | 0.611 | O 91% |
| 113 | 15.69 to 16.47 | 1.28 | 0.09 | 0.593 | O 93% |
| 114 | 16.19 to 16.97 | 1.43 | 0.08 | 0.576 | O 90% |
| 115 | 16.66 to 17.32 | 1.42 | 0.15 | 0.560 | O 90% |
| 116 | 16.95 to 17.58 | 1.31 | 0.09 | 0.550 | O 91% |
| 117 | 17.27 to 18.11 | 1.32 | 0.04 | 0.536 | O 91% |
| 118 | 17.47 to 18.34 | 1.27 | 0.05 | 0.523 | O 92% |
| 119 | 17.92 to 18.56 | 1.23 | 0.05 | 0.514 | O 91% |
| 120 | 18.02 to 18.76 | 1.19 | 0.06 | 0.508 | O 90% |
| 121 | 18.41 to 18.84 | 1.17 | 0.08 | 0.500 | O 92% |
| 122 | 18.54 to 18.97 | 1.17 | 0.07 | 0.496 | O 91% |
| 123 | 18.75 to 19.07 | 1.17 | 0.05 | 0.490 | O 92% |
| 124 | 18.99 to 19.20 | 1.17 | 0.05 | 0.485 | O 92% |
| 125 | 19.08 to 19.37 | 1.13 | 0.06 | 0.482 | O 90% |
| 126 | 19.15 to 19.45 | 1.13 | 0.07 | 0.479 | O 91% |
| 127 | 19.26 to 19.55 | 1.12 | 0.06 | 0.475 | O 90% |
| 128 | 19.30 to 19.66 | 1.06 | 0.05 | 0.472 | O 88% |
| 129 | 19.42 to 20.64 | 1.08 | 0.04 | 0.457 | O 91% |
| 130 | 19.67 to 21.04 | 1.05 | 0.05 | 0.445 | O 90% |
| 131 | 19.88 to 21.28 | 0.99 | 0.04 | 0.435 | O 90% |
| 132 | 20.06 to 21.62 | 1.09 | 0.11 | 0.426 | O 91% |
| 133 | 20.17 to 22.45 | 0.99 | 0.07 | 0.410 | O 88% |
| 134 | 21.34 to 23.40 | 0.92 | 0.07 | 0.388 | O 90% |
| 135 | 21.79 to 23.57 | 0.87 | 0.09 | 0.371 | O 91% |
| 136 | 22.27 to 23.68 | 0.89 | 0.11 | 0.354 | O 93% |
| 137 | 23.45 to 24.07 | 0.83 | 0.08 | 0.338 | O 95% |
| 138 | 23.73 to 24.25 | 0.77 | 0.04 | 0.333 | O 95% |
| 139 | 23.82 to 24.35 | 0.75 | 0.04 | 0.329 | O 95% |
| 140 | 23.91 to 24.48 | 0.76 | 0.04 | 0.326 | O 94% |
| 141 | 23.96 to 24.55 | 0.78 | 0.07 | 0.323 | O 94% |
| 142 | 24.05 to 24.78 | 0.78 | 0.05 | 0.320 | O 92% |
| 143 | 24.16 to 25.17 | 0.78 | 0.05 | 0.317 | O 92% |
| 144 | 24.19 to 25.25 | 0.81 | 0.05 | 0.314 | O 90% |

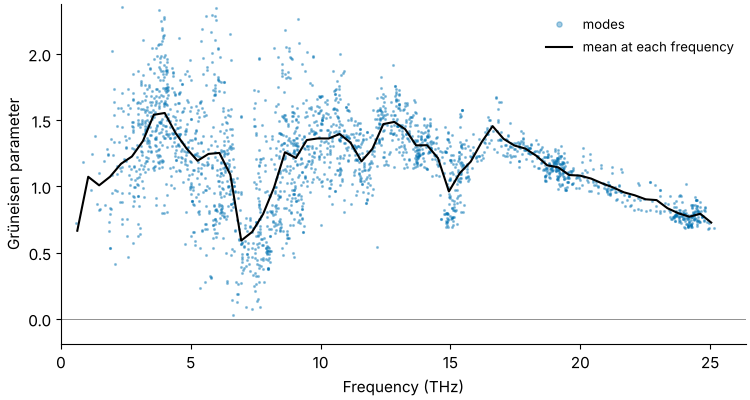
The volume Grüneisen parameters of 2,500 modes of S1 picked at random from the mesh, of which 14 lie outside the plot. A positive one softens as the crystal swells. Modes with a negative one hold 0.1% of the heat capacity at 300 K.

### Expansion to first order

Warming at a fixed cell builds up a thermal pressure, positive in compression, whose slope with temperature is Σ c·γᵢ/V over the modes, where c is a mode's heat capacity. Letting the cell yield turns that into α = S·Σ c·γ/V. At 300 K, Cv = 2.2583 k per atom and V = 12.026 Å³ per atom, so Cv/V = 2.5927 MPa/K.

| Direction | γ, weighted by heat capacity | Thermal pressure's slope (MPa/K) | α (10⁻⁶/K) |
| --- | --- | --- | --- |
| xx | 1.155 | 2.994 | 3.65 |
| yy | 1.173 | 3.042 | 8.74 |
| zz | 1.308 | 3.391 | 5.78 |
| yz | 0.000 | 0.000 | 0.00 |
| xz | 0.137 | 0.356 | 3.02 |
| xy | 0.000 | 0.000 | 0.00 |

The first three add up to a volume coefficient of 18.2×10⁻⁶/K, and the shears are engineering strains. The tensor's principal values are 2.9, 6.6, 8.7×10⁻⁶/K. Zero-point motion alone swells the static cell by 0.60% in volume. The heat capacity at constant pressure adds T·V·α·C·α, which is 0.0152 k per atom at 300 K.

| T (K) | γ = αBV/Cv | α along a (10⁻⁶/K) | along b | along c | α volume | Volume over the static one (%) | Cp (J/(K mol of atoms)) |
| --- | --- | --- | --- | --- | --- | --- | --- |
| 30 | 1.328 | 0.10 | 0.55 | 0.06 | 0.72 | 0.600 | 0.668 |
| 40 | 1.360 | 0.23 | 1.15 | 0.15 | 1.56 | 0.601 | 1.417 |
| 50 | 1.352 | 0.39 | 1.81 | 0.28 | 2.53 | 0.603 | 2.308 |
| 75 | 1.301 | 0.81 | 3.34 | 0.76 | 5.01 | 0.613 | 4.758 |
| 100 | 1.265 | 1.21 | 4.58 | 1.42 | 7.36 | 0.628 | 7.197 |
| 125 | 1.244 | 1.59 | 5.57 | 2.15 | 9.50 | 0.649 | 9.448 |
| 150 | 1.231 | 1.97 | 6.35 | 2.85 | 11.39 | 0.675 | 11.455 |
| 200 | 1.215 | 2.65 | 7.49 | 4.03 | 14.42 | 0.740 | 14.723 |
| 250 | 1.203 | 3.21 | 8.23 | 4.90 | 16.61 | 0.818 | 17.136 |
| 300 | 1.195 | 3.65 | 8.74 | 5.52 | 18.17 | 0.905 | 18.903 |
| 350 | 1.189 | 3.98 | 9.10 | 5.96 | 19.29 | 0.999 | 20.206 |
| 400 | 1.185 | 4.23 | 9.36 | 6.28 | 20.12 | 1.098 | 21.182 |
| 450 | 1.182 | 4.42 | 9.54 | 6.52 | 20.74 | 1.200 | 21.927 |
| 500 | 1.179 | 4.57 | 9.69 | 6.70 | 21.21 | 1.305 | 22.507 |
| 600 | 1.176 | 4.79 | 9.88 | 6.95 | 21.86 | 1.521 | 23.340 |
| 700 | 1.173 | 4.92 | 10.01 | 7.10 | 22.28 | 1.742 | 23.902 |
| 800 | 1.172 | 5.02 | 10.09 | 7.21 | 22.57 | 1.966 | 24.306 |
| 900 | 1.171 | 5.08 | 10.15 | 7.29 | 22.76 | 2.193 | 24.613 |
| 1000 | 1.170 | 5.13 | 10.20 | 7.34 | 22.91 | 2.421 | 24.856 |

Under 30 K the mesh is too coarse for the few modes that count.

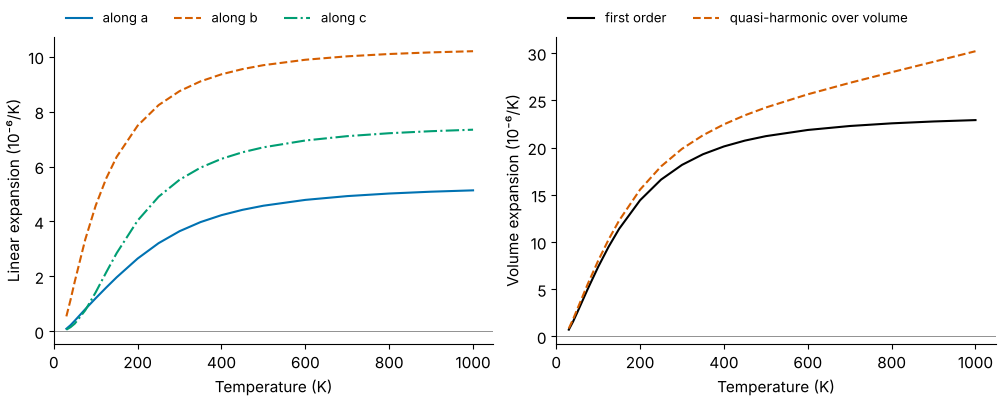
The coefficients of thermal expansion of S1, along the conventional cell's axes to first order (left) and of its volume (right). The quasi-harmonic curve ends where its least free energy leaves the volumes in the fit, or at 1,000 K.

### The quasi-harmonic approximation over volume

At each of these volumes the cell's shape and the atoms were relaxed in the static potential, and the phonons were calculated again. Energies are in meV per atom, the static one being measured from the static minimum.

| Change (%) | Volume (Å³/atom) | Static energy | Static pressure (GPa) | Lowest mode (THz) | Mean (THz) | Phonons' free energy at 0 K | 300 K | 600 K | 900 K | In the fit |
| --- | --- | --- | --- | --- | --- | --- | --- | --- | --- | --- |
| −3.5 | 11.605 | 8.36 | 6.561 | 0.54 | 11.651 | 72.28 | 48.58 | −30.50 | −146.00 | yes |
| −2.0 | 11.785 | 2.66 | 3.608 | 0.54 | 11.459 | 71.08 | 46.89 | −33.27 | −149.97 | yes |
| −1.0 | 11.905 | 0.65 | 1.754 | 0.54 | 11.334 | 70.31 | 45.76 | −35.13 | −152.65 | yes |
| 0.0 | 12.026 | 0.00 | 0.000 | 0.53 | 11.209 | 69.53 | 44.60 | −37.07 | −155.44 | yes |
| 1.0 | 12.146 | 0.63 | −1.658 | 0.53 | 11.086 | 68.77 | 43.44 | −39.03 | −158.27 | yes |
| 2.0 | 12.266 | 2.47 | −3.224 | 0.52 | 10.966 | 68.03 | 42.28 | −41.01 | −161.13 | yes |
| 3.5 | 12.447 | 7.34 | −5.400 | 0.51 | 10.788 | 66.93 | 40.49 | −44.08 | −165.58 | yes |
| 5.0 | 12.627 | 14.55 | −7.370 | 0.50 | 10.617 | 65.86 | 38.69 | −47.21 | −170.13 | yes |
| 7.0 | 12.868 | 27.39 | −9.680 | 0.48 | 10.397 | 64.50 | 36.23 | −51.54 | −176.45 | yes |
| 9.5 | 13.168 | 47.88 | −12.069 | 0.43 | 10.140 | 62.91 | 33.09 | −57.18 | −184.71 | yes |

The static energy is fitted by a third-order Birch–Murnaghan curve, which gives the calculated pressures within 0.11 GPa, and the phonons' free energy by a parabola, which misses it at 300 K by at most 0.006 meV per atom. Their sum F is least at the equilibrium volume. There B = V·∂²F/∂V², α = (∂s/∂V)/B with s the entropy, and Cp = Cv + T·V·B·α².

| T (K) | Volume (Å³/atom) | B (GPa) | α volume (10⁻⁶/K) | The same to first order | Cp (J/(K mol of atoms)) |
| --- | --- | --- | --- | --- | --- |
| 0 | 12.0961 | 167.4 | 0.0 | 0.0 | 0.000 |
| 50 | 12.0965 | 167.2 | 2.9 | 2.5 | 2.345 |
| 75 | 12.0980 | 166.8 | 5.5 | 5.0 | 4.817 |
| 100 | 12.1000 | 166.3 | 8.0 | 7.4 | 7.271 |
| 125 | 12.1027 | 165.8 | 10.3 | 9.5 | 9.533 |
| 150 | 12.1063 | 165.1 | 12.3 | 11.4 | 11.547 |
| 200 | 12.1145 | 163.8 | 15.6 | 14.4 | 14.823 |
| 250 | 12.1246 | 162.4 | 18.0 | 16.6 | 17.238 |
| 300 | 12.1363 | 160.9 | 19.9 | 18.2 | 19.006 |
| 350 | 12.1489 | 159.4 | 21.3 | 19.3 | 20.310 |
| 400 | 12.1621 | 157.8 | 22.5 | 20.1 | 21.288 |
| 450 | 12.1762 | 156.2 | 23.4 | 20.7 | 22.037 |
| 500 | 12.1907 | 154.6 | 24.2 | 21.2 | 22.623 |
| 600 | 12.2212 | 151.4 | 25.6 | 21.9 | 23.475 |
| 700 | 12.2532 | 148.1 | 26.8 | 22.3 | 24.066 |
| 800 | 12.2868 | 144.7 | 28.0 | 22.6 | 24.508 |
| 900 | 12.3220 | 141.3 | 29.1 | 22.8 | 24.863 |
| 1000 | 12.3587 | 137.8 | 30.2 | 22.9 | 25.166 |

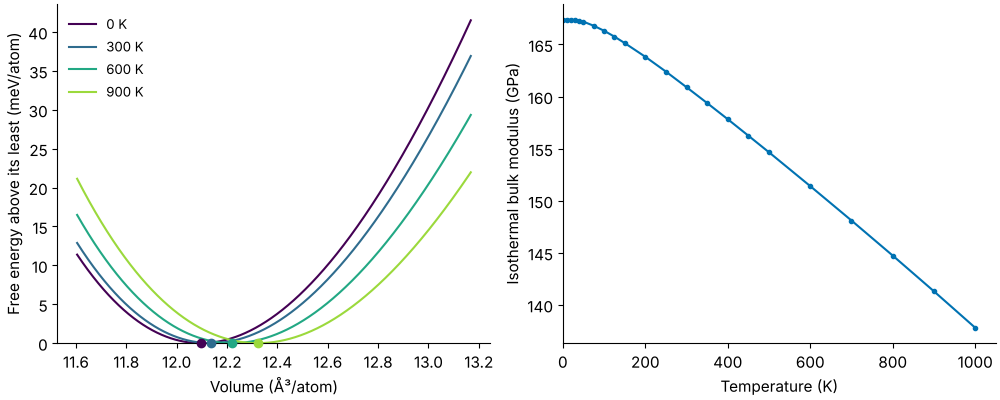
The fitted quasi-harmonic free energy of S1 against volume, each curve measured from its own lowest value, with a dot on each minimum that lies inside the range (left). The bulk modulus is the curvature at the minimum (right).

### Error bars

The first-order calculation was repeated with a supercell of 1536 atoms, a mesh of 8×8×2 and strains of ±1.0%. Its lowest mode is 0.64 THz. At 300 K the two runs give the following.

| Run | α along a (10⁻⁶/K) | along b | along c | α volume | γ = αBV/Cv | Static B (GPa) | Cp (J/(K mol of atoms)) | Entropy (J/(K mol of atoms)) |
| --- | --- | --- | --- | --- | --- | --- | --- | --- |
| Main | 3.65 | 8.74 | 5.52 | 18.17 | 1.20 | 170.57 | 18.90 | 18.32 |
| Repeated | 3.64 | 8.85 | 5.47 | 18.22 | 1.20 | 170.60 | 18.90 | 18.32 |

The fit over volume was repeated without an outer volume.

| Fit | B (GPa) | α volume (10⁻⁶/K) |
| --- | --- | --- |
| All volumes | 160.90 | 19.87 |
| Without the smallest | 162.09 | 19.67 |
| Without the largest | 160.81 | 19.89 |

The potential was tested against r²SCAN+rVV10 (with 5 of the cell's spins up and 3 down, and U = 2.90 eV on Cr and 5.60 eV on Eu, from the calculation of U) in a cell of 48 atoms of S1, at rest and with every atom moved at random by about 0.06 Å along each axis, one way and then the opposite way. The part of the forces that changes sign is harmonic, and the part that keeps its sign is anharmonic.

| Part | DFT's rms force (eV/Å) | The potential's over DFT's, by least squares | Rms miss |
| --- | --- | --- | --- |
| Harmonic | 1.6421 | 0.98 | 3% |
| Anharmonic | 0.3987 | 0.99 | 4% |

Scaling each set of constants to match DFT gives a further row. The expansion goes as the cubic constants over the square of the harmonic ones, γ as their plain ratio, B as the harmonic ones, and the entropy as −1.5R times their logarithm.

| Value | Source | Arithmetic | Change |
| --- | --- | --- | --- |
| Volume expansion, first order (10⁻⁶/K) | supercell, mesh and strain | 18.22 − 18.17 | 0.05 |
| Volume expansion, first order (10⁻⁶/K) | the two theories | 19.87 − 18.17 | 1.70 |
| Volume expansion, first order (10⁻⁶/K) | the overall force ratio to DFT | 18.17 × (0.98²/0.99 − 1) | −0.54 |
| Volume expansion, quasi-harmonic over volume (10⁻⁶/K) | the two theories | 18.17 − 19.87 | −1.70 |
| Volume expansion, quasi-harmonic over volume (10⁻⁶/K) | the fit's range | 19.67 − 19.87 | −0.20 |
| Volume expansion, quasi-harmonic over volume (10⁻⁶/K) | the overall force ratio to DFT | 19.87 × (0.98²/0.99 − 1) | −0.59 |
| Grüneisen parameter, αBV/Cv | supercell, mesh and strain | 1.20 − 1.20 | 0.00 |
| Grüneisen parameter, αBV/Cv | the two theories | 1.70 × 0.0658, which is BV/Cv in 10⁶ K | 0.11 |
| Grüneisen parameter, αBV/Cv | the overall force ratio to DFT | 1.20 × (0.98/0.99 − 1) | −0.01 |
| Cp (J/(K mol of atoms)) | supercell, mesh and strain | 18.90 − 18.90 | 0.00 |
| Cp (J/(K mol of atoms)) | the expansion's bar | 2 × 1.78/18.17 × 0.13, which is Cp − Cv | 0.03 |
| Vibrational entropy (J/(K mol of atoms)) | supercell, mesh and strain | 18.32 − 18.32 | 0.00 |
| Vibrational entropy (J/(K mol of atoms)) | the overall force ratio to DFT | 1.5R × ln 0.98 | −0.25 |
| Static bulk modulus (GPa) | supercell, mesh and strain | 170.60 − 170.57 | 0.03 |
| Static bulk modulus (GPa) | the overall force ratio to DFT | 170.57 × (1/0.98 − 1) | 3.48 |
| Bulk modulus, quasi-harmonic over volume (GPa) | the fit's range | 162.09 − 160.90 | 1.19 |
| Bulk modulus, quasi-harmonic over volume (GPa) | the overall force ratio to DFT | 160.90 × (1/0.98 − 1) | 3.28 |

A value's bar is the root of the sum of the squares of its changes, and at least one in the last place that is printed.

## The polymorph's values

| At 300 K | Value | Error bar | The bar covers |
| --- | --- | --- | --- |
| Volume expansion, first order (10⁻⁶/K) | 18.2 | ±1.8 | supercell, mesh and strain; the two theories; the overall force ratio to DFT |
| Volume expansion, quasi-harmonic over volume (10⁻⁶/K) | 19.9 | ±1.8 | the two theories; the fit's range; the overall force ratio to DFT |
| Grüneisen parameter, αBV/Cv | 1.20 | ±0.11 | supercell, mesh and strain; the two theories; the overall force ratio to DFT |
| Cp (J/(K mol of atoms)) | 18.90 | ±0.03 | supercell, mesh and strain; the expansion's bar |
| Vibrational entropy (J/(K mol of atoms)) | 18.32 | ±0.25 | supercell, mesh and strain; the overall force ratio to DFT |
| Static bulk modulus (GPa) | 170.6 | ±3.5 | supercell, mesh and strain; the overall force ratio to DFT |
| Bulk modulus, quasi-harmonic over volume (GPa) | 160.9 | ±3.5 | the fit's range; the overall force ratio to DFT |
| Cp (J/(g K)) | 0.400 | ±0.001 | supercell, mesh and strain; the expansion's bar |
| Debye temperature of the hot limit, from the mean square frequency (K) | 792 | not calculated | nothing |

The linear expansion of S1 at 300 K, to first order and in 10⁻⁶/K, is:

| Run | Along a | Along b | Along c | Least principal value | Middle | Greatest |
| --- | --- | --- | --- | --- | --- | --- |
| Main | 3.6 | 8.7 | 5.5 | 2.9 | 6.6 | 8.7 |
| Repeated with other settings | 3.6 | 8.8 | 5.5 | 2.8 | 6.5 | 8.8 |

No bar covers anharmonicity beyond the quasi-harmonic level or the functional's error. The test against DFT enters only as overall ratios of the forces in a fixed cell, and strains nothing, so the potential's error can be far over these bars, most of all in the bulk modulus. The potential has no spins, so magnetic order, its heat capacity and its coupling to the lattice are left out. No separate long-range electric term is added to the phonons, so the splitting of longitudinal from transverse optical modes is missing at Γ and rough near it. Values above room temperature assume that the phase survives.
